# Thermal conductivity of the lattice: TaTlRuO5, polymorph S9

The DFT runs are in VASP (r²SCAN+rVV10).

The nominal charges in TaTlRuO5 are Ta +5, Tl +1, Ru +4 and O -2.

The phonons here are calculated in the learned interatomic potential that was used for the structure search.

Phonons carry heat in two ways. Each mode travels as a particle until it is scattered, which gives κ = Σ c·v·v·τ/V from its heat capacity c, group velocity v and lifetime τ. Where branches lie closer together than their widths, heat also passes between them like a wave. That second part, the coherence, comes from the terms of the Green–Kubo formula that join two different branches at one wave vector, each weighted by a Lorentzian of their difference in frequency with the sum of their widths. It is negligible in simple crystals, but its share grows with temperature, and it can dominate in large or soft cells. Both need the modes' widths, and so the cubic part of the energy.

## Polymorph S9

The structure (32 atoms in the primitive cell) is at rest in the potential, and its harmonic constants come from a supercell of 3488 atoms.

### How anharmonic it is

Six supercells were drawn at each temperature from the harmonic phonons' own distribution of displacements, with zero-point motion and without modes under 0.3 THz. The measure is the rms of the force that the harmonic constants miss, over the rms of the whole force. The test's supercell is smaller than the phonons', and has harmonic constants of its own. Perturbation theory is taken here to be rough where that passes 0.4.

| T (K) | All atoms | O | Ru | Ta | Tl |
| --- | --- | --- | --- | --- | --- |
| 100 | 0.189 | 0.170 | 0.234 | 0.204 | 0.200 |
| 300 | 0.218 | 0.202 | 0.252 | 0.223 | 0.268 |
| 600 | 0.279 | 0.263 | 0.302 | 0.280 | 0.363 |

### Third-order force constants

Each atom of the primitive cell was moved by ±0.03 Å along each axis, together with each atom within 5.03 Å of it, in a supercell of 256 atoms. That took 49,968 supercells. From the force F on a third atom, Φ = −[F(+,+) − F(+,−) − F(−,+) + F(−,−)]/(4h²), where h is the step. The constants were kept for the 28,844 ordered sets of three atoms, the first in the primitive cell, that all lie within that range of one another. They should not depend on the order of the three, and averaging over the orders changed them by 0.55%. They should also sum to zero over any one atom, since moving the whole crystal costs nothing. The cut-off breaks that rule slightly, and restoring it changed them by 3.17%.

### Widths

A mode decays into two others, or merges with one, at a rate given by the golden rule, and its width is that rate over 2π. The sum runs over a mesh of 216 wave vectors, of which 56 are distinct, with tetrahedra for the conservation of energy. Natural isotopes add a width that doesn't depend on temperature. Widths here are full widths in THz, and a lifetime is τ = 1/(2π × width). These are the optical modes at Γ. The rule fails for a mode that is wider than its frequency, and overstates the isotopes' width in a flat branch. No separate long-range electric term is added to the phonons, so the splitting of longitudinal from transverse optical modes is missing at Γ and rough near it.

| Mode | THz | Width at 100 K | 300 K | 600 K | From isotopes | Lifetime at 300 K (ps) |
| --- | --- | --- | --- | --- | --- | --- |
| 4 | 1.04 | 0.0025 | 0.0090 | 0.0184 | 0.0000 | 17.7 |
| 5 | 1.15 | 0.0017 | 0.0079 | 0.0169 | 0.0000 | 20.0 |
| 6 | 1.18 | 0.0021 | 0.0078 | 0.0160 | 0.0000 | 20.4 |
| 7 | 1.35 | 0.0019 | 0.0091 | 0.0195 | 0.0000 | 17.4 |
| 8 | 1.40 | 0.0015 | 0.0059 | 0.0123 | 0.0000 | 26.9 |
| 9 | 1.52 | 0.0019 | 0.0104 | 0.0235 | 0.0000 | 15.3 |
| 10 | 1.86 | 0.0037 | 0.0142 | 0.0295 | 0.0001 | 11.1 |
| 11 | 2.05 | 0.0040 | 0.0149 | 0.0308 | 0.0001 | 10.6 |
| 12 | 2.05 | 0.0068 | 0.0263 | 0.0550 | 0.0001 | 6.04 |
| 13 | 2.23 | 0.0046 | 0.0262 | 0.0588 | 0.0000 | 6.06 |
| 14 | 2.26 | 0.0044 | 0.0227 | 0.0491 | 0.0000 | 6.99 |
| 15 | 2.32 | 0.0063 | 0.0243 | 0.0507 | 0.0000 | 6.55 |
| 16 | 2.43 | 0.0009 | 0.0076 | 0.0185 | 0.0000 | 21.1 |
| 17 | 2.63 | 0.0038 | 0.0163 | 0.0346 | 0.0000 | 9.75 |
| 18 | 2.86 | 0.0053 | 0.0340 | 0.0773 | 0.0000 | 4.68 |
| 19 | 2.93 | 0.0068 | 0.0256 | 0.0534 | 0.0001 | 6.19 |
| 20 | 3.12 | 0.0068 | 0.0319 | 0.0689 | 0.0001 | 4.97 |
| 21 | 3.31 | 0.0059 | 0.0279 | 0.0609 | 0.0000 | 5.71 |
| 22 | 3.42 | 0.0300 | 0.0958 | 0.1952 | 0.0001 | 1.66 |
| 23 | 3.66 | 0.0126 | 0.0482 | 0.1035 | 0.0001 | 3.30 |
| 24 | 3.76 | 0.0078 | 0.0379 | 0.0850 | 0.0015 | 4.04 |
| 25 | 3.78 | 0.0068 | 0.0374 | 0.0855 | 0.0012 | 4.12 |
| 26 | 3.86 | 0.0027 | 0.0164 | 0.0380 | 0.0014 | 8.97 |
| 27 | 3.90 | 0.0027 | 0.0181 | 0.0434 | 0.0020 | 7.92 |
| 28 | 4.47 | 0.0064 | 0.0261 | 0.0564 | 0.0003 | 6.01 |
| 29 | 5.02 | 0.0131 | 0.0471 | 0.0990 | 0.0002 | 3.37 |
| 30 | 5.53 | 0.0448 | 0.1909 | 0.4049 | 0.0007 | 0.831 |
| 31 | 5.92 | 0.0168 | 0.0767 | 0.1683 | 0.0016 | 2.03 |
| 32 | 6.57 | 0.0213 | 0.0986 | 0.2212 | 0.0050 | 1.54 |
| 33 | 6.66 | 0.0181 | 0.0761 | 0.1644 | 0.0130 | 1.79 |
| 34 | 6.82 | 0.0493 | 0.1862 | 0.3906 | 0.0004 | 0.853 |
| 35 | 6.98 | 0.0473 | 0.1755 | 0.3675 | 0.0020 | 0.897 |
| 36 | 7.15 | 0.0300 | 0.1144 | 0.2433 | 0.0019 | 1.37 |
| 37 | 8.25 | 0.0365 | 0.1261 | 0.2673 | 0.0035 | 1.23 |
| 38 | 8.35 | 0.0479 | 0.1748 | 0.3726 | 0.0018 | 0.901 |
| 39 | 8.75 | 0.0437 | 0.1972 | 0.4309 | 0.0013 | 0.802 |
| 40 | 8.77 | 0.0522 | 0.2461 | 0.5393 | 0.0010 | 0.644 |
| 41 | 8.80 | 0.0449 | 0.1481 | 0.3104 | 0.0026 | 1.06 |
| 42 | 8.82 | 0.0244 | 0.0952 | 0.2057 | 0.0013 | 1.65 |
| 43 | 8.90 | 0.0419 | 0.1293 | 0.2645 | 0.0025 | 1.21 |
| 44 | 8.96 | 0.0460 | 0.1639 | 0.3450 | 0.0027 | 0.955 |
| 45 | 9.44 | 0.0240 | 0.1064 | 0.2372 | 0.0029 | 1.46 |
| 46 | 9.61 | 0.0397 | 0.1389 | 0.2964 | 0.0018 | 1.13 |
| 47 | 9.62 | 0.0248 | 0.1060 | 0.2355 | 0.0011 | 1.49 |
| 48 | 9.78 | 0.0196 | 0.1045 | 0.2427 | 0.0030 | 1.48 |
| 49 | 10.45 | 0.0642 | 0.1946 | 0.4023 | 0.0023 | 0.808 |
| 50 | 10.71 | 0.0397 | 0.1603 | 0.3535 | 0.0011 | 0.986 |
| 51 | 10.78 | 0.0574 | 0.2151 | 0.4675 | 0.0014 | 0.735 |
| 52 | 10.80 | 0.0531 | 0.1480 | 0.2986 | 0.0046 | 1.04 |
| 53 | 10.81 | 0.0517 | 0.1443 | 0.2912 | 0.0040 | 1.07 |
| 54 | 11.47 | 0.1881 | 0.4671 | 0.9304 | 0.0004 | 0.341 |
| 55 | 12.13 | 0.0465 | 0.1745 | 0.3802 | 0.0014 | 0.905 |
| 56 | 12.31 | 0.0553 | 0.2152 | 0.4676 | 0.0003 | 0.739 |
| 57 | 12.40 | 0.0531 | 0.2220 | 0.5078 | 0.0018 | 0.711 |
| 58 | 12.67 | 0.0573 | 0.1824 | 0.3902 | 0.0004 | 0.870 |
| 59 | 12.94 | 0.0396 | 0.1235 | 0.2610 | 0.0041 | 1.25 |
| 60 | 13.07 | 0.0617 | 0.1803 | 0.3724 | 0.0017 | 0.874 |
| 61 | 13.10 | 0.0693 | 0.1889 | 0.3863 | 0.0047 | 0.822 |
| 62 | 13.44 | 0.0451 | 0.1328 | 0.2751 | 0.0010 | 1.19 |
| 63 | 13.64 | 0.0528 | 0.1634 | 0.3398 | 0.0028 | 0.957 |
| 64 | 13.77 | 0.0585 | 0.1533 | 0.3106 | 0.0010 | 1.03 |
| 65 | 13.99 | 0.0710 | 0.1932 | 0.3958 | 0.0004 | 0.822 |
| 66 | 14.04 | 0.0795 | 0.2003 | 0.4041 | 0.0006 | 0.792 |
| 67 | 14.10 | 0.0439 | 0.1113 | 0.2216 | 0.0028 | 1.40 |
| 68 | 14.15 | 0.0510 | 0.1338 | 0.2685 | 0.0036 | 1.16 |
| 69 | 14.84 | 0.1099 | 0.2385 | 0.4594 | 0.0010 | 0.665 |
| 70 | 14.93 | 0.1195 | 0.2627 | 0.5072 | 0.0019 | 0.602 |
| 71 | 15.39 | 0.0731 | 0.1580 | 0.3053 | 0.0036 | 0.985 |
| 72 | 15.61 | 0.0787 | 0.1734 | 0.3363 | 0.0018 | 0.909 |
| 73 | 15.66 | 0.0967 | 0.2004 | 0.3849 | 0.0009 | 0.791 |
| 74 | 15.93 | 0.1098 | 0.2220 | 0.4224 | 0.0012 | 0.713 |
| 75 | 16.43 | 0.1110 | 0.2320 | 0.4452 | 0.0027 | 0.678 |
| 76 | 16.52 | 0.1200 | 0.2323 | 0.4373 | 0.0045 | 0.672 |
| 77 | 16.68 | 0.1019 | 0.2035 | 0.3858 | 0.0058 | 0.760 |
| 78 | 16.80 | 0.0836 | 0.1733 | 0.3319 | 0.0052 | 0.891 |
| 79 | 17.20 | 0.1046 | 0.2237 | 0.4297 | 0.0035 | 0.701 |
| 80 | 17.73 | 0.0974 | 0.1955 | 0.3704 | 0.0027 | 0.803 |
| 81 | 17.88 | 0.1729 | 0.3453 | 0.6556 | 0.0024 | 0.458 |
| 82 | 18.36 | 0.1337 | 0.2702 | 0.5133 | 0.0011 | 0.587 |
| 83 | 19.12 | 0.1717 | 0.3208 | 0.5985 | 0.0026 | 0.492 |
| 84 | 19.13 | 0.1747 | 0.3157 | 0.5823 | 0.0026 | 0.500 |
| 85 | 19.19 | 0.0990 | 0.1766 | 0.3241 | 0.0048 | 0.877 |
| 86 | 19.25 | 0.1664 | 0.3558 | 0.6817 | 0.0043 | 0.442 |
| 87 | 19.25 | 0.1054 | 0.1860 | 0.3405 | 0.0029 | 0.842 |
| 88 | 19.32 | 0.1038 | 0.1934 | 0.3586 | 0.0034 | 0.808 |
| 89 | 19.32 | 0.1345 | 0.2672 | 0.5032 | 0.0034 | 0.588 |
| 90 | 19.41 | 0.1081 | 0.1858 | 0.3373 | 0.0000 | 0.856 |
| 91 | 21.14 | 0.1632 | 0.2763 | 0.4959 | 0.0843 | 0.441 |
| 92 | 21.18 | 0.2713 | 0.4651 | 0.8368 | 0.0033 | 0.340 |
| 93 | 21.20 | 0.1575 | 0.2698 | 0.4854 | 0.0006 | 0.588 |
| 94 | 21.28 | 0.3840 | 0.6133 | 1.0852 | 0.0014 | 0.259 |
| 95 | 21.38 | 0.4649 | 0.7373 | 1.3022 | 0.0009 | 0.216 |
| 96 | 21.45 | 0.2194 | 0.3775 | 0.6789 | 0.0022 | 0.419 |

Over the whole mesh at 300 K, with the branches numbered by frequency and the means weighted by heat capacity:

| Branch | Mean THz | Heat capacity (kJ/(m³ K)) | Mean speed (km/s) | Mean width (THz) | Particle conductivity (mW/(m K)) |
| --- | --- | --- | --- | --- | --- |
| 1 | 1.38 | 36.3 | 0.888 | 0.0119 | 607.3 |
| 2 | 1.43 | 36.3 | 0.781 | 0.0125 | 414.0 |
| 3 | 1.57 | 36.3 | 0.651 | 0.0127 | 192.9 |
| 4 | 1.60 | 36.5 | 0.612 | 0.0124 | 158.9 |
| 5 | 1.71 | 36.4 | 0.584 | 0.0120 | 146.7 |
| 6 | 1.75 | 36.4 | 0.621 | 0.0117 | 280.8 |
| 7 | 1.93 | 36.4 | 0.632 | 0.0115 | 218.6 |
| 8 | 2.00 | 36.4 | 0.498 | 0.0122 | 72.4 |
| 9 | 2.35 | 36.2 | 0.892 | 0.0125 | 208.8 |
| 10 | 2.39 | 36.2 | 0.859 | 0.0134 | 185.2 |
| 11 | 2.50 | 36.2 | 0.854 | 0.0159 | 138.8 |
| 12 | 2.54 | 36.2 | 0.696 | 0.0162 | 79.9 |
| 13 | 3.08 | 35.9 | 1.235 | 0.0353 | 133.7 |
| 14 | 3.13 | 35.9 | 1.082 | 0.0369 | 94.5 |
| 15 | 3.33 | 35.8 | 1.100 | 0.0434 | 101.6 |
| 16 | 3.39 | 35.8 | 1.033 | 0.0424 | 81.2 |
| 17 | 3.57 | 35.7 | 1.212 | 0.0412 | 82.3 |
| 18 | 3.68 | 35.6 | 1.124 | 0.0406 | 73.0 |
| 19 | 4.05 | 35.4 | 1.410 | 0.0452 | 130.4 |
| 20 | 4.13 | 35.3 | 1.155 | 0.0471 | 84.3 |
| 21 | 4.61 | 35.0 | 1.998 | 0.0574 | 177.4 |
| 22 | 4.68 | 35.0 | 1.977 | 0.0585 | 175.3 |
| 23 | 5.04 | 34.7 | 1.690 | 0.0731 | 105.2 |
| 24 | 5.14 | 34.6 | 1.661 | 0.0734 | 132.6 |
| 25 | 5.45 | 34.4 | 1.890 | 0.0738 | 147.0 |
| 26 | 5.53 | 34.3 | 1.883 | 0.0744 | 152.1 |
| 27 | 5.79 | 34.1 | 2.099 | 0.0875 | 167.0 |
| 28 | 5.86 | 34.0 | 1.800 | 0.0915 | 91.5 |
| 29 | 6.15 | 33.8 | 1.300 | 0.0937 | 42.9 |
| 30 | 6.26 | 33.7 | 1.137 | 0.1061 | 32.9 |
| 31 | 6.70 | 33.3 | 1.299 | 0.1234 | 49.4 |
| 32 | 6.84 | 33.2 | 1.483 | 0.1244 | 78.8 |
| 33 | 7.12 | 32.9 | 1.191 | 0.1162 | 64.9 |
| 34 | 7.20 | 32.9 | 1.167 | 0.1180 | 42.9 |
| 35 | 7.53 | 32.5 | 0.909 | 0.1450 | 14.0 |
| 36 | 7.57 | 32.5 | 0.891 | 0.1453 | 13.0 |
| 37 | 8.12 | 31.9 | 0.885 | 0.1698 | 16.1 |
| 38 | 8.14 | 31.9 | 0.918 | 0.1695 | 16.4 |
| 39 | 8.72 | 31.3 | 0.652 | 0.1266 | 7.9 |
| 40 | 8.77 | 31.2 | 0.606 | 0.1318 | 6.8 |
| 41 | 8.94 | 31.0 | 0.552 | 0.1616 | 5.1 |
| 42 | 8.98 | 31.0 | 0.540 | 0.1586 | 4.6 |
| 43 | 9.19 | 30.7 | 0.795 | 0.1493 | 8.6 |
| 44 | 9.28 | 30.6 | 0.735 | 0.1504 | 7.8 |
| 45 | 9.47 | 30.4 | 0.553 | 0.1429 | 4.4 |
| 46 | 9.54 | 30.3 | 0.575 | 0.1422 | 4.9 |
| 47 | 9.75 | 30.1 | 0.587 | 0.1651 | 5.5 |
| 48 | 9.84 | 30.0 | 0.511 | 0.1640 | 4.0 |
| 49 | 10.23 | 29.5 | 0.636 | 0.1586 | 5.8 |
| 50 | 10.32 | 29.4 | 0.773 | 0.1562 | 7.6 |
| 51 | 10.62 | 29.0 | 0.617 | 0.1670 | 4.4 |
| 52 | 10.72 | 28.9 | 0.469 | 0.1706 | 2.7 |
| 53 | 10.93 | 28.6 | 0.818 | 0.1825 | 9.2 |
| 54 | 11.03 | 28.5 | 0.914 | 0.1802 | 9.9 |
| 55 | 11.49 | 27.9 | 1.058 | 0.1811 | 10.6 |
| 56 | 11.60 | 27.7 | 0.920 | 0.1806 | 8.7 |
| 57 | 12.13 | 27.0 | 0.843 | 0.2003 | 7.2 |
| 58 | 12.27 | 26.9 | 0.845 | 0.1884 | 6.7 |
| 59 | 12.54 | 26.5 | 0.594 | 0.1857 | 4.2 |
| 60 | 12.62 | 26.4 | 0.548 | 0.1985 | 3.7 |
| 61 | 12.95 | 26.0 | 0.522 | 0.1632 | 3.8 |
| 62 | 13.02 | 25.9 | 0.504 | 0.1640 | 2.8 |
| 63 | 13.43 | 25.3 | 0.607 | 0.1436 | 4.2 |
| 64 | 13.51 | 25.2 | 0.565 | 0.1353 | 3.7 |
| 65 | 13.96 | 24.6 | 0.968 | 0.1533 | 13.4 |
| 66 | 14.09 | 24.4 | 1.109 | 0.1538 | 14.1 |
| 67 | 14.45 | 23.9 | 1.385 | 0.1857 | 16.5 |
| 68 | 14.66 | 23.6 | 1.083 | 0.1843 | 11.0 |
| 69 | 15.12 | 23.0 | 0.673 | 0.2270 | 3.4 |
| 70 | 15.17 | 23.0 | 0.695 | 0.2321 | 3.7 |
| 71 | 15.42 | 22.6 | 0.696 | 0.2137 | 3.3 |
| 72 | 15.54 | 22.4 | 0.836 | 0.2228 | 4.5 |
| 73 | 16.06 | 21.7 | 0.866 | 0.2191 | 5.1 |
| 74 | 16.21 | 21.5 | 0.950 | 0.2165 | 7.5 |
| 75 | 16.64 | 21.0 | 0.800 | 0.2146 | 4.2 |
| 76 | 16.71 | 20.9 | 0.726 | 0.2019 | 3.6 |
| 77 | 16.95 | 20.6 | 0.846 | 0.2074 | 4.8 |
| 78 | 17.01 | 20.5 | 0.804 | 0.2066 | 4.5 |
| 79 | 17.21 | 20.2 | 0.838 | 0.2347 | 4.0 |
| 80 | 17.30 | 20.1 | 0.737 | 0.2252 | 3.1 |
| 81 | 17.53 | 19.8 | 1.201 | 0.2351 | 8.2 |
| 82 | 17.65 | 19.6 | 1.062 | 0.2340 | 6.7 |
| 83 | 18.11 | 19.0 | 1.177 | 0.2210 | 8.0 |
| 84 | 18.18 | 18.9 | 1.206 | 0.2478 | 7.3 |
| 85 | 18.43 | 18.6 | 0.986 | 0.2584 | 4.6 |
| 86 | 18.48 | 18.5 | 0.974 | 0.2606 | 4.6 |
| 87 | 18.76 | 18.2 | 0.545 | 0.2327 | 1.8 |
| 88 | 18.80 | 18.1 | 0.558 | 0.2306 | 1.7 |
| 89 | 18.90 | 18.0 | 0.522 | 0.2327 | 1.3 |
| 90 | 18.94 | 18.0 | 0.555 | 0.2348 | 1.5 |
| 91 | 21.02 | 15.4 | 0.431 | 0.2678 | 0.8 |
| 92 | 21.04 | 15.4 | 0.412 | 0.2659 | 0.7 |
| 93 | 22.23 | 14.0 | 1.016 | 0.5787 | 2.8 |
| 94 | 22.27 | 14.0 | 0.988 | 0.6004 | 2.5 |
| 95 | 22.45 | 13.8 | 1.081 | 0.6209 | 2.2 |
| 96 | 22.48 | 13.7 | 1.079 | 0.6044 | 2.4 |

The heat capacity comes to 2.70 MJ/(m³ K), and the last column to 5.32 W/(m K). The mean mode moves at 0.95 km/s and has a width of 0.13 THz, against a mean spacing between branches of 23.13/96 = 0.24 THz. Weighted by the particle conductivity, the median speed is 1.96 km/s, the median lifetime 9.6 ps and the median mean free path 14 nm.

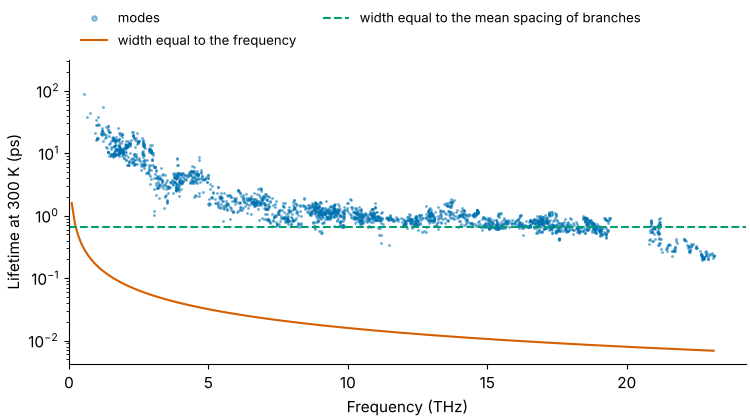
The lifetimes at 300 K of 2,500 modes of S9, picked at random from the mesh's distinct wave vectors. Modes below the dashed line overlap their neighbours, as do some above it where branches crowd. Below the solid line a mode would hardly oscillate, and none of those drawn lies there.

### The conductivity

Conductivities are in W/(m K). x, y and z are the Cartesian axes in which the conventional cell's unit vectors are a = (1.000, 0.000, 0.000), b = (0.000, 1.000, 0.000), c = (0.000, 0.000, 1.000).

| T (K) | xx | yy | zz | yz | xz | xy | Mean as particles | Mean between branches | Mean in total | Width ÷ frequency, capped at 100%, mean by heat capacity |
| --- | --- | --- | --- | --- | --- | --- | --- | --- | --- | --- |
| 50 | 32.351 | 71.374 | 22.831 | 0.000 | 0.000 | 0.000 | 42.151 | 0.034 | 42.185 | 0.1% |
| 100 | 11.878 | 36.257 | 8.161 | 0.000 | 0.000 | 0.000 | 18.657 | 0.109 | 18.766 | 0.3% |
| 150 | 7.135 | 23.326 | 4.797 | 0.000 | 0.000 | 0.000 | 11.558 | 0.195 | 11.753 | 0.6% |
| 200 | 5.169 | 17.112 | 3.458 | 0.000 | 0.000 | 0.000 | 8.304 | 0.276 | 8.580 | 0.8% |
| 300 | 3.477 | 11.322 | 2.352 | 0.000 | 0.000 | 0.000 | 5.324 | 0.394 | 5.717 | 1.3% |
| 400 | 2.721 | 8.603 | 1.879 | 0.000 | 0.000 | 0.000 | 3.934 | 0.467 | 4.401 | 1.8% |
| 500 | 2.291 | 7.018 | 1.616 | 0.000 | 0.000 | 0.000 | 3.126 | 0.516 | 3.642 | 2.3% |
| 600 | 2.012 | 5.976 | 1.450 | 0.000 | 0.000 | 0.000 | 2.596 | 0.550 | 3.146 | 2.8% |
| 750 | 1.739 | 4.944 | 1.292 | 0.000 | 0.000 | 0.000 | 2.071 | 0.587 | 2.658 | 3.5% |
| 900 | 1.559 | 4.261 | 1.191 | 0.000 | 0.000 | 0.000 | 1.724 | 0.614 | 2.337 | 4.2% |

At 300 K the principal values are 2.35, 3.48 and 11.3, and the terms between branches give 7% of the mean. From 300 to 600 K the mean goes as T to the power −0.86, where particles with a classical heat capacity would give −1. The value at 50 K hangs on few modes, and is the least sure.

With the heat capacity C, the mean conductivity gives the diffusivity κ/C, which sets how fast a change of temperature spreads, and the effusivity √(κC), which sets how much heat a surface takes up.

| T (K) | κ (W/(m K)) | C (MJ/(m³ K)) | Diffusivity (mm²/s) | Effusivity (W √s/(m² K)) |
| --- | --- | --- | --- | --- |
| 100 | 18.8 | 1.15 | 16.4 | 4640 |
| 300 | 5.72 | 2.70 | 2.12 | 3930 |
| 600 | 3.15 | 3.26 | 0.964 | 3200 |

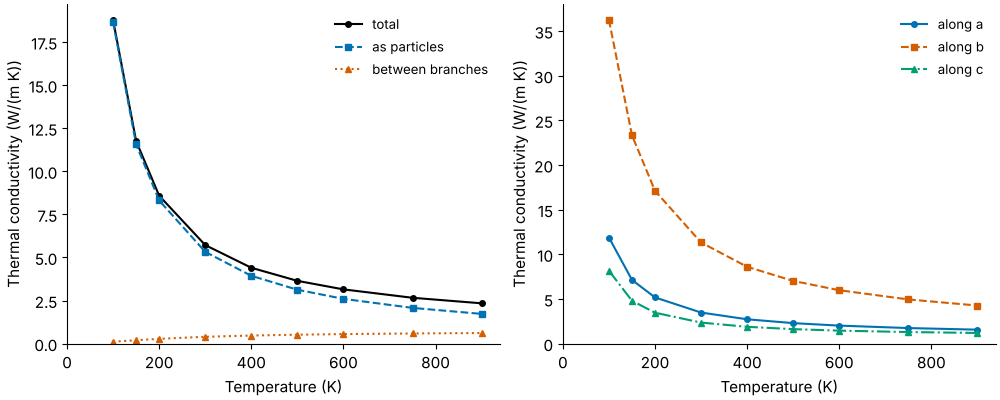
The lattice's thermal conductivity of S9, from the first run (on a mesh, with Lorentzian lines), as the mean over directions with its two parts (left), and in total along the conventional cell's axes (right).

### Which phonons carry it

| Frequency (THz) | Particle conductivity at 300 K (mW/(m K)) |
| --- | --- |
| 0.00 to 1.16 | 850.5 |
| 1.16 to 2.31 | 1587.4 |
| 2.31 to 3.47 | 760.6 |
| 3.47 to 4.63 | 826.6 |
| 4.63 to 5.78 | 512.3 |
| 5.78 to 6.94 | 340.8 |
| 6.94 to 8.10 | 108.8 |
| 8.10 to 9.26 | 49.3 |
| 9.26 to 10.41 | 39.1 |
| 10.41 to 11.57 | 39.0 |
| 11.57 to 12.73 | 27.9 |
| 12.73 to 13.88 | 22.2 |
| 13.88 to 15.04 | 50.7 |
| 15.04 to 16.20 | 20.5 |
| 16.20 to 17.35 | 31.6 |
| 17.35 to 18.51 | 30.4 |
| 18.51 to 19.67 | 14.4 |
| 19.67 to 20.82 | 0.0 |
| 20.82 to 21.98 | 6.1 |
| 21.98 to 23.14 | 5.4 |

| Mean free path up to (nm) | Share of the particle conductivity |
| --- | --- |
| 0.48 | 0.4% |
| 0.96 | 2.7% |
| 1.9 | 7.0% |
| 3.9 | 12.5% |
| 7.7 | 29.3% |
| 15 | 53.0% |
| 31 | 69.2% |
| 62 | 81.0% |
| 124 | 89.8% |
| 247 | 97.0% |

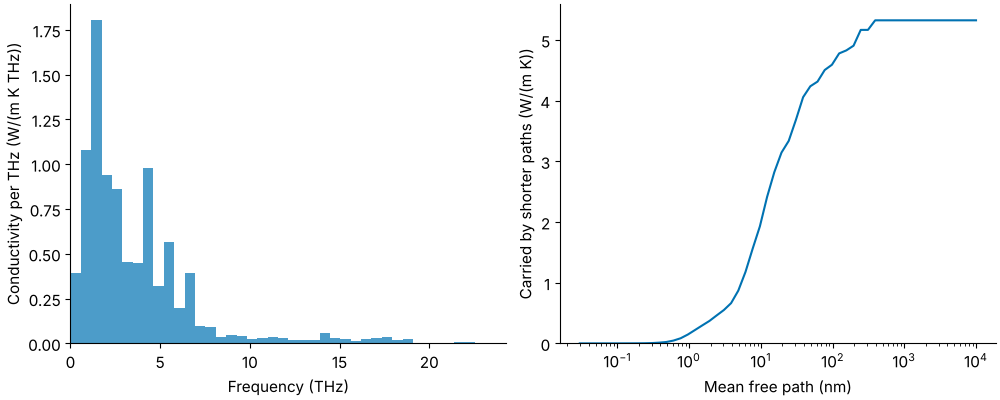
Which phonons of S9 carry the particle part of the conductivity at 300 K, by frequency (left) and accumulated over mean free path (right). Half of it comes from under 2.6 THz, and half from paths shorter than 14 nm.

Walls a distance L apart add a rate of about v/L to each mode. This is the mean conductivity with them, taking the terms between branches as unchanged, beside that of an isotopically pure crystal.

| T (K) | Large crystal | L = 10 nm | L = 30 nm | L = 100 nm | L = 1,000 nm | No isotopes |
| --- | --- | --- | --- | --- | --- | --- |
| 100 | 18.8 | 2.68 | 5.35 | 9.29 | 15.8 | 19.4 |
| 300 | 5.72 | 2.60 | 3.65 | 4.60 | 5.51 | 5.77 |
| 600 | 3.15 | 2.03 | 2.48 | 2.83 | 3.10 | 3.16 |

### Convergence

At 300 K, as means over directions in W/(m K):

| Run | Wave vectors | Range of the constants (Å) | As particles | Between branches | Total |
| --- | --- | --- | --- | --- | --- |
| Main | 216 | 5.03 | 5.324 | 0.394 | 5.717 |
| Coarser mesh | 64 | 5.03 | 4.442 | 0.735 | 5.177 |
| Coarser mesh and shorter range | 64 | 4.13 | 4.235 | 0.718 | 4.953 |

The bar below also uses the test against r²SCAN+rVV10 that was made for the thermal expansion, in which the potential's harmonic forces were 0.90 times DFT's, and its anharmonic ones 0.92 times.

The runs' differences give an error bar on the mean at 300 K. Where the finer mesh gives more, what a mesh misses is taken to go as its spacing. The particle part goes as the harmonic constants to the power 3.5, over the square of the cubic ones, and the coherence roughly as the root of the harmonic ones. Scaling each set to match DFT's forces gives the last two rows.

| Source | Arithmetic | Change (W/(m K)) |
| --- | --- | --- |
| Mesh, carried on to an endless one | (5.717 − 5.177)/(∛(216/64) − 1) | 1.080 |
| Range of the constants | 4.953 − 5.177 | −0.224 |
| The potential against DFT, in the particle part | 5.324 × (0.92²/0.90^3.5 − 1) | 1.192 |
| The potential against DFT, in the coherence | 0.394 × (1/√0.90 − 1) | 0.021 |

The root of the sum of their squares is 1.624 W/(m K).

A finite mesh misses the longest sound waves, and relaxation times treat collisions that keep the crystal momentum as if they resisted the flow. Both tend to make the value too low, and leaving out four-phonon scattering and defects makes it too high.

## The polymorph's values

At 300 K the mean is 5.7 ± 1.6 W/(m K). That bar is the mean's alone, and covers the mesh and the range of the third-order constants, and the potential's difference from DFT. It doesn't cover the harmonic supercell's size, four-phonon scattering, the shift of frequencies with temperature or defects, which may matter more.

At 300 K S9 conducts 3.48, 11.3 and 2.35 W/(m K) along its conventional axes a, b and c. Half of its particle part comes from mean free paths under 14 nm, and grains of 30 nm would bring the mean down to 3.65 W/(m K).

A screw axis or glide plane pairs bands on the zone's faces. Where the mesh has points there, their heat can be counted as coherence, so that share may be too high and the particle part too low. The total is hardly affected, but the figures for grains and free paths rest on the particle part. This is the lattice's part alone. If it is a metal, as in the DFT that relaxed it, the electrons carry heat too and scatter the phonons, and both are left out. As relaxed in the potential, S9 has only the symmetry Pmn2_1 within the tolerance used, so tensors' entries that DFT's Pnma forbids, and small differences between its equal sites, shouldn't be trusted. The potential has no spins, so magnetic order, its heat capacity and its coupling to the lattice are left out. No separate long-range electric term is added to the phonons, so the splitting of longitudinal from transverse optical modes is missing at Γ and rough near it. The values are for a perfect crystal, and assume that the phase survives at each temperature.


